# Adsorption of small molecules: Li4MgN2O8, polymorph F1

The nominal charges in Li4MgN2O8 are Li +1, Mg +2, N +5 and O -2.

## Set-up

The slabs are cut from F1-1, the ordering of polymorph F1 that stands for the most weight at 300 K, 88%. Its indices are those of the surface energies.

The adsorption energy is E = E_both − E_slab − E_molecule, which is negative where the molecule binds. It bears on how the crystal takes to air, and on its use as a sensor or a catalyst.

The face is (001), on its best cut. It is in a slab of 120 atoms whose surface cell is 12.31 by 8.28 Å at 89.9°, with one molecule in it. The sites are searched in PET-MAD, an open machine-learned potential trained on r²SCAN, with the D3 dispersion correction added. In each try the molecule is turned at random, lowered at a random place until it touches, and relaxed together with 44 of the slab's atoms. Those over 4 Å under the top are held. Water is also started split, as OH and H. A molecule counts as split if its own bonds have changed. After each try the molecule is taken away and the face relaxed again. If that lies over 0.05 eV under the clean face, the molecule has also set off a change of the face, and E_slab is the changed face's energy. A try doesn't count if it gains over 6 eV, if it only swaps an H with the slab, or if the molecule or a piece of it ends over 4.5 Å from the slab.

## The search

PET-MAD returned −752.8764 eV for the clean slab, and the following for the molecules alone.

| Molecule | Energy (eV) | Bonds (Å) |
| --- | --- | --- |
| H₂O | −15.3019 | O–H 0.96, O–H 0.96 |
| CO₂ | −24.7570 | C–O 1.16, C–O 1.16 |
| CO | −16.0395 | O–C 1.13 |
| NH₃ | −20.7768 | N–H 1.01, N–H 1.01, N–H 1.01 |

### H₂O

The contacts are the shortest distance from each of the molecule's elements to the slab, and name the molecule's atom first. The height is its mean above the face's outermost atom.

| Started | Ended | Energy (eV) | E_slab (eV) | Adsorption energy (eV) | Its bonds (Å) | Closest contacts (Å) | Height (Å) | Face's largest move (Å) | Counts |
| --- | --- | --- | --- | --- | --- | --- | --- | --- | --- |
| whole | whole | −769.0856 | −752.8764 | −0.907 | O–H 0.96, O–H 0.97 | H–O 1.92, O–Li 1.94 | 1.06 | 0.17 | yes |
| whole | whole | −769.0845 | −752.8764 | −0.906 | O–H 0.96, O–H 0.97 | H–O 1.91, O–Li 1.93 | 1.09 | 0.13 | yes |
| whole | whole | −769.0688 | −752.8764 | −0.890 | O–H 0.96, O–H 0.97 | O–Li 1.94, H–O 2.05 | 1.02 | 0.15 | yes |
| split | whole | −769.0457 | −752.8764 | −0.867 | O–H 0.97, O–H 0.97 | H–O 1.95, O–Li 1.98 | 0.95 | 0.24 | yes |
| whole | whole | −769.0212 | −752.8764 | −0.843 | O–H 0.96, O–H 0.98 | H–O 1.82, O–Li 1.92 | 1.60 | 0.15 | yes |
| whole | whole | −769.0198 | −752.8764 | −0.841 | O–H 0.96, O–H 0.98 | H–O 1.83, O–Li 1.91 | 1.60 | 0.17 | yes |
| whole | whole | −769.0053 | −752.8764 | −0.827 | O–H 0.96, O–H 0.97 | H–O 1.93, O–Li 1.95 | 1.38 | 0.21 | yes |
| split | whole | −768.9918 | −752.8764 | −0.813 | O–H 0.97, O–H 0.97 | H–O 1.88, O–Li 1.96 | 0.99 | 0.20 | yes |
| whole | whole | −768.9891 | −752.8764 | −0.811 | O–H 0.96, O–H 0.98 | H–O 1.83, O–Li 1.93 | 1.45 | 0.14 | yes |
| split | whole | −768.9869 | −752.8764 | −0.809 | O–H 0.96, O–H 0.97 | H–O 1.87, O–Li 1.95 | 1.26 | 0.16 | yes |
| whole | whole | −768.9853 | −752.8764 | −0.807 | O–H 0.96, O–H 0.98 | H–O 1.85, O–Li 1.93 | 1.46 | 0.16 | yes |
| split | whole | −768.9774 | −752.8764 | −0.799 | O–H 0.96, O–H 0.98 | H–O 1.83, O–Li 1.90 | 1.64 | 0.16 | yes |
| whole | whole | −768.9721 | −752.8764 | −0.794 | O–H 0.96, O–H 0.97 | H–O 1.84, O–Li 1.95 | 1.18 | 0.20 | yes |
| whole | whole | −768.9338 | −752.8764 | −0.755 | O–H 0.96, O–H 0.98 | H–O 1.92, O–Li 2.02 | 1.04 | 0.29 | yes |
| split | whole | −768.9163 | −752.8764 | −0.738 | O–H 0.96, O–H 0.98 | O–Li 2.02, H–O 2.02 | 1.18 | 0.30 | yes |
| whole | whole | −768.9159 | −752.8764 | −0.738 | O–H 0.96, O–H 0.98 | H–O 1.96, O–Li 2.02 | 1.12 | 0.31 | yes |
| whole | whole | −768.9139 | −752.8764 | −0.736 | O–H 0.96, O–H 0.97 | O–Li 2.02, H–O 2.28 | 1.15 | 0.29 | yes |
| whole | whole | −768.8827 | −752.8764 | −0.704 | O–H 0.96, O–H 0.96 | O–Li 1.94, H–Li 2.34 | 1.87 | 0.15 | yes |
| whole | whole | −768.8106 | −752.8764 | −0.632 | O–H 0.96, O–H 0.96 | O–Li 1.94, H–Li 2.36 | 2.10 | 0.13 | yes |
| split | split | −768.7823 | −752.8764 | −0.604 | O–H 0.96 | H–O 0.97, O–Li 1.77 | −0.49 | 2.02 | yes |
| split | whole | −768.4791 | −752.8764 | −0.301 | O–H 0.96, O–H 1.01 | H–O 1.64, O–Li 2.02 | 0.36 | 3.28 | yes |
| split | split | −767.6879 | −752.8764 | 0.490 | O–H 0.96 | H–O 0.97, O–Li 1.76 | 0.06 | 0.69 | yes |
| split | split | −767.4043 | −752.8764 | 0.774 | O–H 0.96 | H–O 1.02, O–Li 1.76 | 0.14 | 1.91 | yes |
| split | split | −767.1925 | −752.8764 | 0.986 | O–H 0.96 | H–O 1.06, O–Li 1.73 | −0.03 | 2.00 | yes |
| split | split | −766.2448 | −752.8764 | 1.934 | none | H–O 0.97, O–O 1.39 | −0.39 | 1.40 | yes |
| split | split | −764.0254 | −752.8764 | 4.153 | H–H 0.74 | O–O 1.38, H–Li 2.10 | 1.49 | 0.39 | yes |
| split | split | −762.9530 | −752.8764 | 5.225 | O–H 1.00 | H–Li 1.70, O–Li 1.84 | 1.14 | 0.30 | yes, though still falling |
| split | split | −762.9396 | −752.8764 | 5.239 | O–H 0.98 | O–Li 2.01, H–O 2.10 | 0.73 | 0.50 | yes, though still falling |

### CO₂

| Started | Ended | Energy (eV) | E_slab (eV) | Adsorption energy (eV) | Its bonds (Å) | Closest contacts (Å) | Height (Å) | Face's largest move (Å) | Counts |
| --- | --- | --- | --- | --- | --- | --- | --- | --- | --- |
| whole | whole | −778.2912 | −752.8764 | −0.658 | C–O 1.16, C–O 1.16 | O–Li 2.14, C–O 2.57 | 1.88 | 0.16 | yes |
| whole | whole | −778.2907 | −752.8764 | −0.657 | C–O 1.16, C–O 1.16 | O–Li 2.08, C–O 2.85 | 1.51 | 0.15 | yes |
| whole | whole | −778.2899 | −752.8764 | −0.657 | C–O 1.16, C–O 1.16 | O–Li 2.10, C–O 2.54 | 1.88 | 0.26 | yes |
| whole | whole | −778.2884 | −752.8764 | −0.655 | C–O 1.16, C–O 1.16 | O–Li 2.12, C–O 2.56 | 1.87 | 0.23 | yes |
| whole | whole | −778.2839 | −752.8764 | −0.650 | C–O 1.16, C–O 1.16 | O–Li 2.10, C–O 2.62 | 1.80 | 0.17 | yes |
| whole | whole | −778.2839 | −752.8764 | −0.650 | C–O 1.16, C–O 1.16 | O–Li 2.12, C–O 2.54 | 1.87 | 0.25 | yes |
| whole | whole | −778.2549 | −752.8764 | −0.622 | C–O 1.15, C–O 1.16 | O–Li 2.03, C–O 2.86 | 1.91 | 0.11 | yes |
| whole | whole | −778.2391 | −752.8764 | −0.606 | C–O 1.16, C–O 1.16 | O–Li 2.03, C–O 2.59 | 2.08 | 0.19 | yes |
| whole | whole | −778.1911 | −752.8764 | −0.558 | C–O 1.16, C–O 1.17 | O–Li 2.08, C–O 2.66 | 2.12 | 0.13 | yes |
| whole | whole | −778.1613 | −752.8764 | −0.528 | C–O 1.15, C–O 1.16 | O–Li 2.00, C–Li 2.87 | 2.65 | 0.10 | yes |
| whole | whole | −778.1429 | −752.8764 | −0.509 | C–O 1.16, C–O 1.17 | O–Li 2.05, C–Li 2.78 | 2.35 | 0.14 | yes |
| whole | whole | −778.1317 | −752.8764 | −0.498 | C–O 1.16, C–O 1.17 | O–Li 2.10, C–Li 2.74 | 2.03 | 0.17 | yes |
| whole | whole | −778.1231 | −752.8764 | −0.490 | C–O 1.15, C–O 1.16 | O–Li 2.06, C–O 2.85 | 2.49 | 0.14 | yes |
| whole | whole | −778.1091 | −752.8764 | −0.476 | C–O 1.15, C–O 1.16 | O–Li 2.01, C–Li 2.96 | 2.90 | 0.15 | yes |

### CO

| Started | Ended | Energy (eV) | E_slab (eV) | Adsorption energy (eV) | Its bonds (Å) | Closest contacts (Å) | Height (Å) | Face's largest move (Å) | Counts |
| --- | --- | --- | --- | --- | --- | --- | --- | --- | --- |
| whole | whole | −769.2710 | −752.8764 | −0.355 | O–C 1.12 | C–Li 2.28, O–O 3.34 | 2.15 | 0.08 | yes |
| whole | whole | −769.2584 | −752.8764 | −0.343 | O–C 1.12 | C–Li 2.31, O–O 3.19 | 2.03 | 0.07 | yes |
| whole | whole | −769.2399 | −752.8764 | −0.324 | O–C 1.13 | O–Li 2.09, C–O 2.96 | 1.78 | 0.10 | yes |
| whole | whole | −769.2399 | −752.8764 | −0.324 | O–C 1.12 | C–Li 2.26, O–Li 3.38 | 2.44 | 0.11 | yes |
| whole | whole | −769.2286 | −752.8764 | −0.313 | O–C 1.12 | C–Li 2.32, O–O 3.12 | 2.06 | 0.14 | yes |
| whole | whole | −769.2277 | −752.8764 | −0.312 | O–C 1.13 | O–Li 2.10, C–O 3.01 | 1.85 | 0.06 | yes |
| whole | whole | −769.2270 | −752.8764 | −0.311 | O–C 1.13 | O–Li 2.10, C–O 2.98 | 1.78 | 0.07 | yes |
| whole | whole | −769.2110 | −752.8764 | −0.295 | O–C 1.12 | C–Li 2.44, O–O 3.16 | 1.64 | 0.21 | yes |
| whole | whole | −769.2032 | −752.8764 | −0.287 | O–C 1.12 | C–Li 2.27, O–Li 3.39 | 2.81 | 0.08 | yes |
| whole | whole | −769.1931 | −752.8764 | −0.277 | O–C 1.12 | C–Li 2.29, O–Li 3.39 | 2.76 | 0.12 | yes |
| whole | whole | −769.1617 | −752.8764 | −0.246 | O–C 1.13 | O–Li 2.08, C–O 2.94 | 2.14 | 0.10 | yes |
| whole | whole | −769.1572 | −752.8764 | −0.241 | O–C 1.13 | O–Li 2.07, C–O 3.02 | 2.20 | 0.06 | yes |
| whole | whole | −769.0967 | −752.8764 | −0.181 | O–C 1.13 | O–Li 2.35, C–Li 3.00 | 2.28 | 0.10 | yes |
| whole | whole | −769.0919 | −752.8764 | −0.176 | O–C 1.13 | O–Li 2.38, C–O 2.88 | 2.23 | 0.12 | yes |

### NH₃

| Started | Ended | Energy (eV) | E_slab (eV) | Adsorption energy (eV) | Its bonds (Å) | Closest contacts (Å) | Height (Å) | Face's largest move (Å) | Counts |
| --- | --- | --- | --- | --- | --- | --- | --- | --- | --- |
| whole | whole | −774.5494 | −752.8764 | −0.896 | N–H 1.01, N–H 1.01, N–H 1.02 | N–Li 2.02, H–O 2.29 | 1.61 | 0.13 | yes |
| whole | whole | −774.5473 | −752.8764 | −0.894 | N–H 1.01, N–H 1.01, N–H 1.02 | N–Li 2.02, H–O 2.24 | 1.71 | 0.14 | yes |
| whole | whole | −774.5438 | −752.8764 | −0.891 | N–H 1.01, N–H 1.01, N–H 1.02 | N–Li 2.03, H–O 2.24 | 1.71 | 0.15 | yes |
| whole | whole | −774.5411 | −752.8764 | −0.888 | N–H 1.01, N–H 1.01, N–H 1.02 | N–Li 2.02, H–O 2.22 | 1.68 | 0.14 | yes |
| whole | whole | −774.5391 | −752.8764 | −0.886 | N–H 1.01, N–H 1.01, N–H 1.02 | N–Li 2.02, H–O 2.25 | 1.72 | 0.12 | yes |
| whole | whole | −774.5387 | −752.8764 | −0.886 | N–H 1.01, N–H 1.01, N–H 1.02 | N–Li 2.02, H–O 2.30 | 1.69 | 0.13 | yes |
| whole | whole | −774.5018 | −752.8764 | −0.849 | N–H 1.01, N–H 1.01, N–H 1.02 | N–Li 2.02, H–O 2.28 | 1.90 | 0.14 | yes |
| whole | whole | −774.4794 | −752.8764 | −0.826 | N–H 1.01, N–H 1.01, N–H 1.01 | N–Li 2.03, H–O 2.25 | 1.86 | 0.14 | yes |
| whole | whole | −774.4771 | −752.8764 | −0.824 | N–H 1.01, N–H 1.01, N–H 1.02 | N–Li 2.05, H–Li 2.40 | 1.54 | 0.26 | yes |
| whole | whole | −774.4764 | −752.8764 | −0.823 | N–H 1.01, N–H 1.01, N–H 1.02 | N–Li 2.03, H–O 2.15 | 1.89 | 0.17 | yes |
| whole | whole | −774.4755 | −752.8764 | −0.822 | N–H 1.01, N–H 1.01, N–H 1.01 | N–Li 2.02, H–Li 2.47 | 1.89 | 0.14 | yes |
| whole | whole | −774.4478 | −752.8764 | −0.795 | N–H 1.01, N–H 1.01, N–H 1.01 | N–Li 2.03, H–Li 2.47 | 2.18 | 0.13 | yes |
| whole | whole | −774.4434 | −752.8764 | −0.790 | N–H 1.01, N–H 1.01, N–H 1.01 | N–Li 2.03, H–Li 2.53 | 2.29 | 0.12 | yes |
| whole | whole | −774.4347 | −752.8764 | −0.782 | N–H 1.01, N–H 1.01, N–H 1.01 | N–Li 2.04, H–Li 2.49 | 2.29 | 0.13 | yes |

For the most strongly bound try, H₂O, E = −769.0856 − (−752.8764) − (−15.3019) = −0.907 eV. The whole search took 18 minutes on a machine with 60 CPU cores.

## Result

| Molecule | PET-MAD (eV) | Closest contacts (Å) |
| --- | --- | --- |
| H₂O | −0.91 | H–O 1.92, O–Li 1.94 |
| NH₃ | −0.90 | N–Li 2.02, H–O 2.29 |
| CO₂ | −0.66 | O–Li 2.14, C–O 2.57 |
| H₂O, split | −0.60 | H–O 0.97, O–Li 1.77 |
| CO | −0.36 | C–Li 2.28, O–O 3.34 |

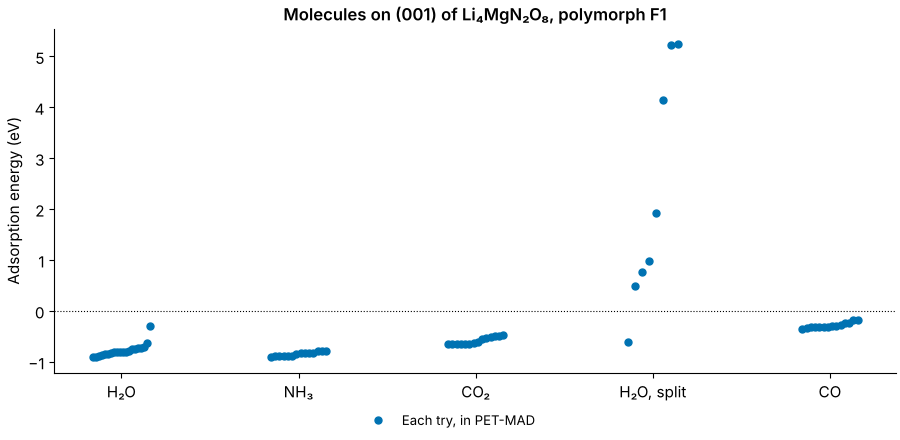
The adsorption energy at the end of each try that counts. Below zero the molecule is bound.

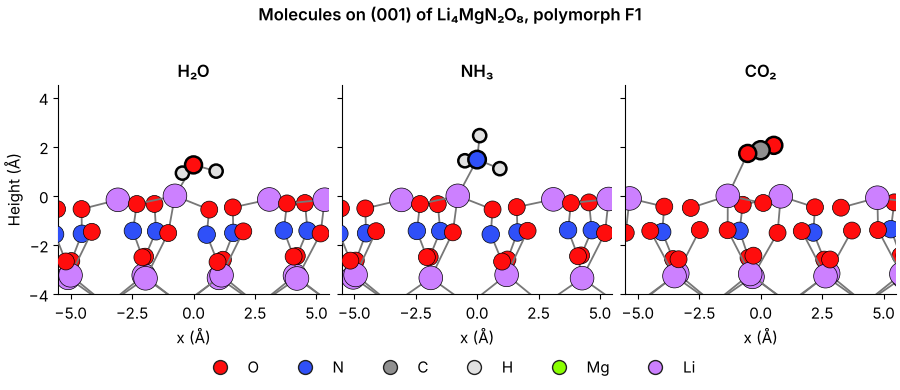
The geometries of the most strongly bound molecules in PET-MAD, seen along y, with a slice of the slab 7.2 Å deep. The molecule's atoms have heavy outlines and are drawn in front, and heights are from the face's outermost atom, which can lie outside the slice.

## Limits

These are static energies at 0 K for one molecule in each cell, with no zero-point energy or entropy. No barrier to splitting was calculated, and a search from random starts can miss the lowest site. Molecules with a spin, such as O₂, were left out, as PET-MAD has none. CO₂ was only started straight, and its lowest try stayed nearly so. Bent and bonded to the face, it might bind far more strongly. Under H₂O, split, an atom of the face moves 2.0 Å. No try has a value in DFT, so these have no error bar.

## Warnings and later runs

These are from the report's output for this calculation, and apply here too.

PET-MAD usually overbinds CO₂. On other faces, DFT bound it more weakly in 95% of 257 checks, by a median of 0.15 eV, or 28%.
